# Thermoelectric transport: K4TaNbVSbO12, polymorph S14

The bands are VASP's, in r²SCAN, with a Hubbard U where the polymorph has one.

The nominal charges in K4TaNbVSbO12 are K +1, Ta +5, Nb +5, V +5, Sb +5 and O -2.

## Thermoelectric transport in K4TaNbVSbO12 (S14)

State S39 stands for the polymorph. Values are also given for S10, which has no share of its own. The bands, and any rates of scattering, are those of the calculation of the carriers.

## Ordering S39

### From the bands alone

The Seebeck coefficient S is the mean entropy that a carrier takes with it, over its charge. It depends on how the time between collisions changes with energy, and not on its size, so with few carriers, all of one kind, the bands nearly settle it. Rigid bands are filled to each doping. Two simple models show how much it hangs on the scattering: one time for all carriers, and a rate in proportion to the density of states, as sound waves give. σ/τ is the conductivity for each second of that one time. A mean S is tr(σS)/tr σ, in which each direction counts by its conductivity, so off-diagonal terms can put it outside the three entries shown. The second model's rate can turn the sign of S, which is that model's doing and no prediction. Where heat excites about as many carriers as the doping gives, electrons and holes cancel in S, which then hangs on the gap and on the ratio of their times.

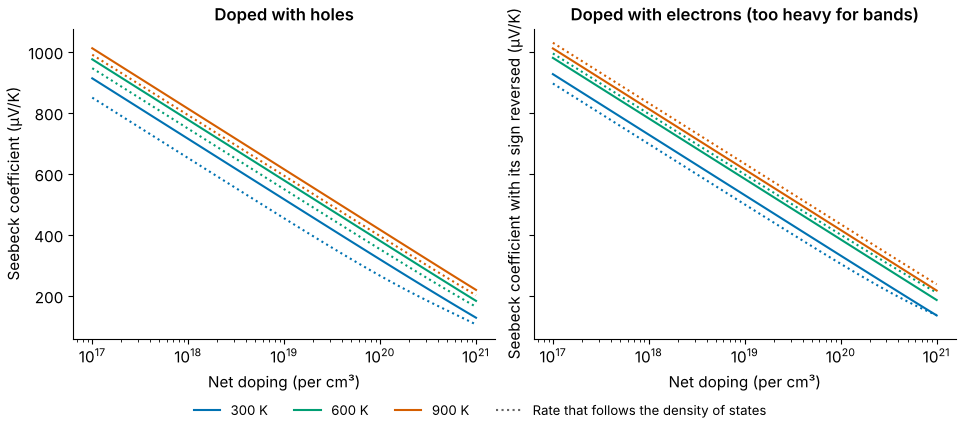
The Seebeck coefficient of ordering S39 of K4TaNbVSbO12 (S14) from its bands alone, for grains side by side. Solid lines give every carrier the same time between collisions, and dotted ones a rate of scattering in proportion to the density of states. Where the carriers are too heavy for bands, the values are only formal.

With holes, BoltzTraP2's sums give the following, with S in μV/K:

| T (K) | Net doping per cm³ | Fermi level into the band (eV) | S xx | S yy | S zz | Mean S | Mean S in the second model | σ/τ (S/(m s)) |
| --- | --- | --- | --- | --- | --- | --- | --- | --- |
| 300 | 10¹⁷ | −0.202 | +929 | +928 | +894 | +913 | +850 | 1.50×10¹⁵ |
| 300 | 3×10¹⁷ | −0.174 | +835 | +833 | +799 | +818 | +755 | 4.51×10¹⁵ |
| 300 | 10¹⁸ | −0.143 | +731 | +729 | +696 | +714 | +651 | 1.50×10¹⁶ |
| 300 | 3×10¹⁸ | −0.114 | +636 | +635 | +601 | +620 | +557 | 4.51×10¹⁶ |
| 300 | 10¹⁹ | −0.083 | +533 | +531 | +497 | +516 | +454 | 1.50×10¹⁷ |
| 300 | 3×10¹⁹ | −0.054 | +438 | +437 | +403 | +422 | +362 | 4.51×10¹⁷ |
| 300 | 10²⁰ | −0.021 | +336 | +335 | +299 | +319 | +266 | 1.50×10¹⁸ |
| 300 | 3×10²⁰ | +0.012 | +244 | +243 | +205 | +227 | +186 | 4.45×10¹⁸ |
| 300 | 10²¹ | +0.059 | +149 | +148 | +98 | +128 | +106 | 1.42×10¹⁹ |
| 600 | 10¹⁷ | −0.467 | +989 | +988 | +953 | +975 | +946 | 1.29×10¹⁵ |
| 600 | 3×10¹⁷ | −0.410 | +894 | +894 | +858 | +880 | +851 | 3.86×10¹⁵ |
| 600 | 10¹⁸ | −0.348 | +791 | +790 | +754 | +777 | +748 | 1.29×10¹⁶ |
| 600 | 3×10¹⁸ | −0.291 | +696 | +695 | +660 | +682 | +653 | 3.85×10¹⁶ |
| 600 | 10¹⁹ | −0.229 | +592 | +591 | +556 | +578 | +549 | 1.28×10¹⁷ |
| 600 | 3×10¹⁹ | −0.171 | +497 | +497 | +461 | +484 | +455 | 3.85×10¹⁷ |
| 600 | 10²⁰ | −0.108 | +394 | +393 | +358 | +380 | +352 | 1.28×10¹⁸ |
| 600 | 3×10²⁰ | −0.047 | +299 | +298 | +264 | +286 | +261 | 3.78×10¹⁸ |
| 600 | 10²¹ | +0.028 | +194 | +193 | +163 | +183 | +164 | 1.20×10¹⁹ |
| 900 | 10¹⁷ | −0.748 | +1015 | +1015 | +1005 | +1011 | +990 | 1.12×10¹⁵ |
| 900 | 3×10¹⁷ | −0.663 | +920 | +921 | +911 | +917 | +896 | 3.35×10¹⁵ |
| 900 | 10¹⁸ | −0.570 | +816 | +817 | +807 | +813 | +792 | 1.12×10¹⁶ |
| 900 | 3×10¹⁸ | −0.485 | +721 | +722 | +712 | +718 | +697 | 3.35×10¹⁶ |
| 900 | 10¹⁹ | −0.391 | +618 | +618 | +608 | +615 | +594 | 1.12×10¹⁷ |
| 900 | 3×10¹⁹ | −0.306 | +523 | +524 | +514 | +520 | +499 | 3.34×10¹⁷ |
| 900 | 10²⁰ | −0.211 | +419 | +420 | +411 | +416 | +396 | 1.11×10¹⁸ |
| 900 | 3×10²⁰ | −0.122 | +324 | +325 | +317 | +322 | +302 | 3.30×10¹⁸ |
| 900 | 10²¹ | −0.017 | +219 | +220 | +219 | +219 | +202 | 1.06×10¹⁹ |

With four different tenths of the k-points left out of the fit, the mean S at 300 K and 10¹⁹ holes per cm³ is +515.3, +515.6, +508.9 and +514.3.

With electrons, which are too heavy for band transport, so that these are formal values, BoltzTraP2's sums give the following, with S in μV/K:

| T (K) | Net doping per cm³ | Fermi level into the band (eV) | S xx | S yy | S zz | Mean S | Mean S in the second model | σ/τ (S/(m s)) |
| --- | --- | --- | --- | --- | --- | --- | --- | --- |
| 300 | 10¹⁷ | −0.232 | −936 | −931 | −897 | −927 | −896 | 4.00×10¹⁴ |
| 300 | 3×10¹⁷ | −0.203 | −842 | −836 | −802 | −832 | −801 | 1.20×10¹⁵ |
| 300 | 10¹⁸ | −0.172 | −738 | −732 | −698 | −728 | −698 | 4.00×10¹⁵ |
| 300 | 3×10¹⁸ | −0.144 | −643 | −638 | −604 | −634 | −603 | 1.20×10¹⁶ |
| 300 | 10¹⁹ | −0.112 | −540 | −534 | −500 | −530 | −500 | 3.99×10¹⁶ |
| 300 | 3×10¹⁹ | −0.084 | −445 | −439 | −405 | −435 | −406 | 1.19×10¹⁷ |
| 300 | 10²⁰ | −0.052 | −342 | −336 | −300 | −332 | −305 | 3.90×10¹⁷ |
| 300 | 3×10²⁰ | −0.021 | −248 | −243 | −202 | −238 | −218 | 1.12×10¹⁸ |
| 300 | 10²¹ | +0.017 | −148 | −143 | −85 | −136 | −136 | 3.18×10¹⁸ |
| 600 | 10¹⁷ | −0.509 | −998 | −979 | −923 | −980 | −994 | 2.57×10¹⁴ |
| 600 | 3×10¹⁷ | −0.452 | −903 | −885 | −828 | −885 | −900 | 7.71×10¹⁴ |
| 600 | 10¹⁸ | −0.390 | −800 | −781 | −724 | −781 | −796 | 2.57×10¹⁵ |
| 600 | 3×10¹⁸ | −0.333 | −705 | −686 | −630 | −687 | −701 | 7.70×10¹⁵ |
| 600 | 10¹⁹ | −0.271 | −601 | −583 | −526 | −583 | −598 | 2.57×10¹⁶ |
| 600 | 3×10¹⁹ | −0.214 | −507 | −488 | −431 | −488 | −503 | 7.68×10¹⁶ |
| 600 | 10²⁰ | −0.151 | −403 | −384 | −326 | −385 | −400 | 2.54×10¹⁷ |
| 600 | 3×10²⁰ | −0.092 | −309 | −289 | −229 | −290 | −308 | 7.43×10¹⁷ |
| 600 | 10²¹ | −0.021 | −206 | −184 | −116 | −186 | −210 | 2.28×10¹⁸ |
| 900 | 10¹⁷ | −0.796 | −1031 | −1005 | −942 | −1011 | −1030 | 2.06×10¹⁴ |
| 900 | 3×10¹⁷ | −0.711 | −936 | −910 | −848 | −916 | −935 | 6.19×10¹⁴ |
| 900 | 10¹⁸ | −0.617 | −832 | −807 | −744 | −812 | −831 | 2.06×10¹⁵ |
| 900 | 3×10¹⁸ | −0.532 | −738 | −712 | −649 | −718 | −737 | 6.19×10¹⁵ |
| 900 | 10¹⁹ | −0.439 | −634 | −608 | −545 | −614 | −633 | 2.06×10¹⁶ |
| 900 | 3×10¹⁹ | −0.353 | −539 | −513 | −451 | −519 | −538 | 6.18×10¹⁶ |
| 900 | 10²⁰ | −0.259 | −436 | −410 | −346 | −416 | −435 | 2.05×10¹⁷ |
| 900 | 3×10²⁰ | −0.171 | −341 | −315 | −250 | −321 | −340 | 6.05×10¹⁷ |
| 900 | 10²¹ | −0.068 | −238 | −209 | −139 | −217 | −238 | 1.91×10¹⁸ |

With four different tenths of the k-points left out of the fit, the mean S at 300 K and 10¹⁹ electrons per cm³ is −528.9, −530.1, −528.7 and −529.0.

### With calculated scattering

The power factor S²σ needs the time between collisions, which the calculation of the mobility gave state by state. The figure of merit is zT = S²σT/(κₑ + κₗ), where κₑ is the heat that the carriers conduct and κₗ the lattice's. The means are for grains side by side, which is the most that a polycrystal can conduct. In their Seebeck coefficient each direction counts by its conductivity, whereas AMSET's printout, shown with the mobility, has the plain mean. By convention here, the highest power factor is sought only where the Seebeck coefficient is at least 100 μV/K in size, and the highest zT at any doping. L = κₑ/σT is the Lorenz number, which tends to π²k²/3e² in a metal. The lattice's conductivity is the polymorph's mean from its phonons in the learned potential, with that calculation's limits, which grow when it is hot: 2.6 W/(m K) at 300 K, 2.2 W/(m K) at 600 K and 2.0 W/(m K) at 900 K.

With holes at 300 K, the tensors that AMSET returned give:

| Holes per cm³ | σ (S/cm) | S (μV/K) | S²σ (μW/(cm K²)) | κₑ (W/(m K)) | L (10⁻⁸ V²/K²) | zT |
| --- | --- | --- | --- | --- | --- | --- |
| 3×10¹⁷ | 0.575 | +764 | 0.336 | 1.22×10⁻⁴ | 0.71 | 0.0039 |
| 10¹⁸ | 1.88 | +661 | 0.823 | 3.97×10⁻⁴ | 0.70 | 0.0097 |
| 3×10¹⁸ | 5.50 | +567 | 1.77 | 0.00116 | 0.71 | 0.021 |
| 10¹⁹ | 17.5 | +465 | 3.79 | 0.00374 | 0.71 | 0.044 |
| 3×10¹⁹ | 49.4 | +372 | 6.83 | 0.0107 | 0.72 | 0.080 |
| 10²⁰ | 149 | +271 | 10.9 | 0.0331 | 0.74 | 0.13 |
| 3×10²⁰ | 385 | +180 | 12.5 | 0.0893 | 0.77 | 0.14 |
| 10²¹ | 867 | +88 | 6.66 | 0.247 | 0.95 | 0.071 |

The power factor peaks, between those rows, at 12.7 μW/(cm K²), with 2.4×10²⁰ holes per cm³ and S = +198 μV/K. The coarser mesh gives 10.7. The figure of merit peaks, between those rows, at 0.145, with 2.3×10²⁰ holes per cm³ and S = +203 μV/K. The coarser mesh gives 0.122. The best row has zT = 0.00125 W/(m K²) × 300 K / (0.0893 + 2.55) W/(m K) = 0.14.

With holes at 600 K, the tensors that AMSET returned give:

| Holes per cm³ | σ (S/cm) | S (μV/K) | S²σ (μW/(cm K²)) | κₑ (W/(m K)) | L (10⁻⁸ V²/K²) | zT |
| --- | --- | --- | --- | --- | --- | --- |
| 3×10¹⁷ | 0.0909 | +837 | 0.0636 | 5.42×10⁻⁵ | 0.99 | 0.0018 |
| 10¹⁸ | 0.301 | +733 | 0.162 | 1.73×10⁻⁴ | 0.96 | 0.0045 |
| 3×10¹⁸ | 0.897 | +639 | 0.366 | 5.15×10⁻⁴ | 0.96 | 0.010 |
| 10¹⁹ | 2.95 | +536 | 0.846 | 0.00170 | 0.96 | 0.023 |
| 3×10¹⁹ | 8.64 | +442 | 1.69 | 0.00506 | 0.98 | 0.046 |
| 10²⁰ | 27.5 | +340 | 3.18 | 0.0166 | 1.01 | 0.087 |
| 3×10²⁰ | 76.1 | +249 | 4.72 | 0.0491 | 1.08 | 0.13 |
| 10²¹ | 209 | +156 | 5.11 | 0.159 | 1.27 | 0.13 |

The power factor peaks, between those rows, at 5.25 μW/(cm K²), with 7.1×10²⁰ holes per cm³ and S = +182 μV/K. The coarser mesh gives 5.32. The figure of merit peaks, between those rows, at 0.138, with 6.2×10²⁰ holes per cm³ and S = +192 μV/K. The coarser mesh gives 0.140. The best row has zT = 5.11×10⁻⁴ W/(m K²) × 600 K / (0.159 + 2.18) W/(m K) = 0.13.

With holes at 900 K, the tensors that AMSET returned give:

| Holes per cm³ | σ (S/cm) | S (μV/K) | S²σ (μW/(cm K²)) | κₑ (W/(m K)) | L (10⁻⁸ V²/K²) | zT |
| --- | --- | --- | --- | --- | --- | --- |
| 3×10¹⁷ | 0.0384 | +896 | 0.0308 | 4.61×10⁻⁵ | 1.33 | 0.0014 |
| 10¹⁸ | 0.128 | +793 | 0.0802 | 1.42×10⁻⁴ | 1.24 | 0.0036 |
| 3×10¹⁸ | 0.381 | +698 | 0.186 | 4.22×10⁻⁴ | 1.23 | 0.0084 |
| 10¹⁹ | 1.26 | +595 | 0.445 | 0.00140 | 1.23 | 0.020 |
| 3×10¹⁹ | 3.73 | +501 | 0.935 | 0.00417 | 1.24 | 0.042 |
| 10²⁰ | 12.1 | +398 | 1.93 | 0.0138 | 1.26 | 0.087 |
| 3×10²⁰ | 35.0 | +306 | 3.28 | 0.0408 | 1.30 | 0.15 |
| 10²¹ | 106 | +209 | 4.64 | 0.134 | 1.40 | 0.20 |

The power factor is highest at an end of the range that counts, where it is 4.64 μW/(cm K²), with 1.0×10²¹ holes per cm³ and S = +209 μV/K. The coarser mesh gives 4.66. The figure of merit is highest at an end of the range that counts, where it is 0.197, with 1.0×10²¹ holes per cm³ and S = +209 μV/K. The coarser mesh gives 0.197. The best row has zT = 4.64×10⁻⁴ W/(m K²) × 900 K / (0.134 + 1.99) W/(m K) = 0.20.

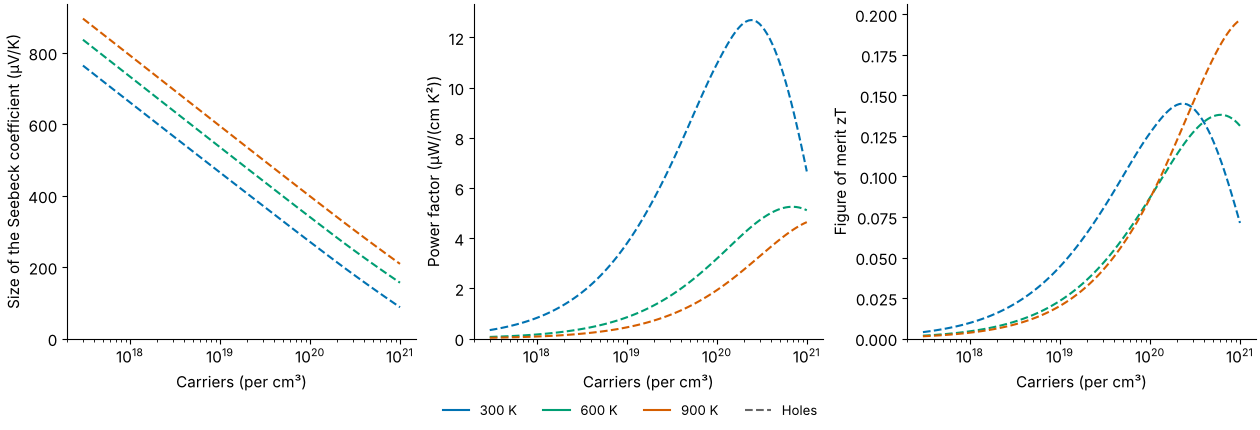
The Seebeck coefficient, power factor and figure of merit of ordering S39 of K4TaNbVSbO12 (S14) against doping, for grains side by side, with calculated scattering rates. Each curve ends at 10²¹ per cm³, or sooner where the Fermi level lies too deep in the band for these sums. The free path is too short for the Boltzmann equation for holes at 600 and 900 K.

## Ordering S10

### From the bands alone

The Seebeck coefficient S is the mean entropy that a carrier takes with it, over its charge. It depends on how the time between collisions changes with energy, and not on its size, so with few carriers, all of one kind, the bands nearly settle it. Rigid bands are filled to each doping. Two simple models show how much it hangs on the scattering: one time for all carriers, and a rate in proportion to the density of states, as sound waves give. σ/τ is the conductivity for each second of that one time. A mean S is tr(σS)/tr σ, in which each direction counts by its conductivity, so off-diagonal terms can put it outside the three entries shown. The second model's rate can turn the sign of S, which is that model's doing and no prediction. Where heat excites about as many carriers as the doping gives, electrons and holes cancel in S, which then hangs on the gap and on the ratio of their times.

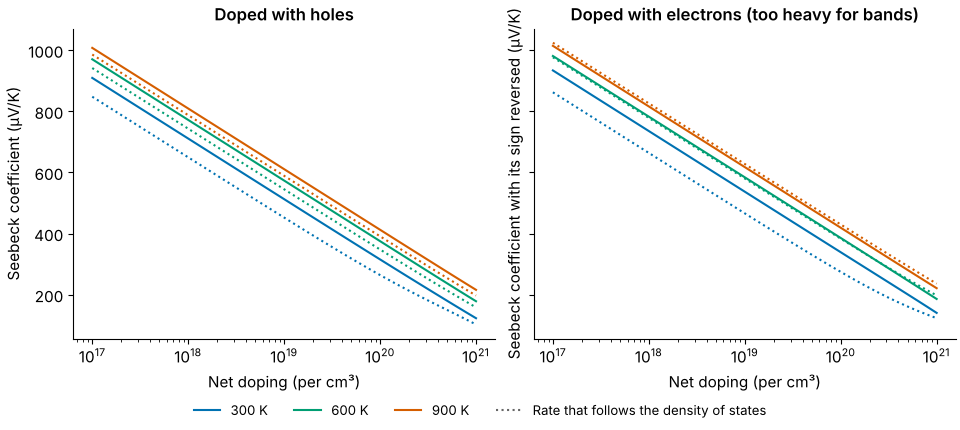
The Seebeck coefficient of ordering S10 of K4TaNbVSbO12 (S14) from its bands alone, for grains side by side. Solid lines give every carrier the same time between collisions, and dotted ones a rate of scattering in proportion to the density of states. Where the carriers are too heavy for bands, the values are only formal.

With holes, BoltzTraP2's sums give the following, with S in μV/K:

| T (K) | Net doping per cm³ | Fermi level into the band (eV) | S xx | S yy | S zz | Mean S | Mean S in the second model | σ/τ (S/(m s)) |
| --- | --- | --- | --- | --- | --- | --- | --- | --- |
| 300 | 10¹⁷ | −0.203 | +921 | +929 | +891 | +909 | +848 | 1.52×10¹⁵ |
| 300 | 3×10¹⁷ | −0.174 | +826 | +835 | +796 | +815 | +753 | 4.57×10¹⁵ |
| 300 | 10¹⁸ | −0.143 | +723 | +731 | +692 | +711 | +650 | 1.52×10¹⁶ |
| 300 | 3×10¹⁸ | −0.115 | +628 | +636 | +598 | +616 | +555 | 4.57×10¹⁶ |
| 300 | 10¹⁹ | −0.083 | +524 | +533 | +494 | +513 | +452 | 1.52×10¹⁷ |
| 300 | 3×10¹⁹ | −0.054 | +430 | +439 | +399 | +418 | +360 | 4.56×10¹⁷ |
| 300 | 10²⁰ | −0.022 | +327 | +337 | +296 | +315 | +264 | 1.51×10¹⁸ |
| 300 | 3×10²⁰ | +0.011 | +235 | +246 | +200 | +223 | +185 | 4.47×10¹⁸ |
| 300 | 10²¹ | +0.059 | +138 | +151 | +91 | +123 | +103 | 1.41×10¹⁹ |
| 600 | 10¹⁷ | −0.467 | +978 | +989 | +949 | +970 | +942 | 1.27×10¹⁵ |
| 600 | 3×10¹⁷ | −0.410 | +883 | +894 | +854 | +876 | +847 | 3.80×10¹⁵ |
| 600 | 10¹⁸ | −0.348 | +780 | +791 | +750 | +772 | +743 | 1.27×10¹⁶ |
| 600 | 3×10¹⁸ | −0.291 | +685 | +696 | +656 | +677 | +649 | 3.80×10¹⁶ |
| 600 | 10¹⁹ | −0.229 | +581 | +592 | +552 | +574 | +545 | 1.26×10¹⁷ |
| 600 | 3×10¹⁹ | −0.172 | +487 | +497 | +457 | +479 | +451 | 3.79×10¹⁷ |
| 600 | 10²⁰ | −0.108 | +383 | +394 | +354 | +375 | +348 | 1.26×10¹⁸ |
| 600 | 3×10²⁰ | −0.047 | +288 | +299 | +260 | +281 | +256 | 3.71×10¹⁸ |
| 600 | 10²¹ | +0.028 | +183 | +193 | +160 | +179 | +159 | 1.17×10¹⁹ |
| 900 | 10¹⁷ | −0.748 | +1005 | +1015 | +1004 | +1008 | +986 | 1.08×10¹⁵ |
| 900 | 3×10¹⁷ | −0.663 | +911 | +920 | +909 | +913 | +891 | 3.24×10¹⁵ |
| 900 | 10¹⁸ | −0.570 | +807 | +816 | +806 | +809 | +788 | 1.08×10¹⁶ |
| 900 | 3×10¹⁸ | −0.484 | +712 | +721 | +711 | +715 | +693 | 3.24×10¹⁶ |
| 900 | 10¹⁹ | −0.391 | +608 | +618 | +607 | +611 | +589 | 1.08×10¹⁷ |
| 900 | 3×10¹⁹ | −0.305 | +514 | +523 | +513 | +516 | +495 | 3.24×10¹⁷ |
| 900 | 10²⁰ | −0.211 | +410 | +419 | +410 | +413 | +391 | 1.07×10¹⁸ |
| 900 | 3×10²⁰ | −0.122 | +315 | +324 | +317 | +318 | +298 | 3.19×10¹⁸ |
| 900 | 10²¹ | −0.017 | +210 | +219 | +220 | +216 | +197 | 1.02×10¹⁹ |

With four different tenths of the k-points left out of the fit, the mean S at 300 K and 10¹⁹ holes per cm³ is +505.1, +508.5, +511.3 and +509.2.

With electrons, which are too heavy for band transport, so that these are formal values, BoltzTraP2's sums give the following, with S in μV/K:

| T (K) | Net doping per cm³ | Fermi level into the band (eV) | S xx | S yy | S zz | Mean S | Mean S in the second model | σ/τ (S/(m s)) |
| --- | --- | --- | --- | --- | --- | --- | --- | --- |
| 300 | 10¹⁷ | −0.222 | −947 | −957 | −879 | −934 | −862 | 3.69×10¹⁴ |
| 300 | 3×10¹⁷ | −0.194 | −852 | −862 | −785 | −839 | −768 | 1.11×10¹⁵ |
| 300 | 10¹⁸ | −0.163 | −748 | −759 | −681 | −736 | −664 | 3.69×10¹⁵ |
| 300 | 3×10¹⁸ | −0.134 | −654 | −664 | −586 | −641 | −570 | 1.11×10¹⁶ |
| 300 | 10¹⁹ | −0.103 | −550 | −560 | −482 | −537 | −466 | 3.69×10¹⁶ |
| 300 | 3×10¹⁹ | −0.075 | −455 | −466 | −388 | −443 | −373 | 1.10×10¹⁷ |
| 300 | 10²⁰ | −0.043 | −352 | −362 | −283 | −339 | −275 | 3.62×10¹⁷ |
| 300 | 3×10²⁰ | −0.012 | −258 | −266 | −186 | −245 | −194 | 1.04×10¹⁸ |
| 300 | 10²¹ | +0.026 | −154 | −157 | −72 | −141 | −123 | 3.08×10¹⁸ |
| 600 | 10¹⁷ | −0.500 | −996 | −990 | −915 | −981 | −977 | 2.45×10¹⁴ |
| 600 | 3×10¹⁷ | −0.443 | −901 | −895 | −820 | −886 | −882 | 7.35×10¹⁴ |
| 600 | 10¹⁸ | −0.381 | −797 | −791 | −716 | −783 | −779 | 2.45×10¹⁵ |
| 600 | 3×10¹⁸ | −0.324 | −703 | −696 | −622 | −688 | −684 | 7.34×10¹⁵ |
| 600 | 10¹⁹ | −0.261 | −599 | −593 | −518 | −584 | −580 | 2.45×10¹⁶ |
| 600 | 3×10¹⁹ | −0.204 | −504 | −498 | −423 | −490 | −486 | 7.32×10¹⁶ |
| 600 | 10²⁰ | −0.141 | −400 | −394 | −318 | −386 | −383 | 2.42×10¹⁷ |
| 600 | 3×10²⁰ | −0.082 | −306 | −298 | −221 | −291 | −292 | 7.10×10¹⁷ |
| 600 | 10²¹ | −0.011 | −201 | −192 | −108 | −186 | −198 | 2.19×10¹⁸ |
| 900 | 10¹⁷ | −0.787 | −1029 | −1018 | −937 | −1014 | −1025 | 1.99×10¹⁴ |
| 900 | 3×10¹⁷ | −0.701 | −934 | −923 | −842 | −920 | −930 | 5.98×10¹⁴ |
| 900 | 10¹⁸ | −0.608 | −830 | −819 | −739 | −816 | −826 | 1.99×10¹⁵ |
| 900 | 3×10¹⁸ | −0.523 | −736 | −725 | −644 | −721 | −732 | 5.98×10¹⁵ |
| 900 | 10¹⁹ | −0.429 | −632 | −621 | −540 | −618 | −628 | 1.99×10¹⁶ |
| 900 | 3×10¹⁹ | −0.344 | −537 | −526 | −445 | −523 | −533 | 5.97×10¹⁶ |
| 900 | 10²⁰ | −0.249 | −433 | −422 | −341 | −419 | −430 | 1.98×10¹⁷ |
| 900 | 3×10²⁰ | −0.162 | −339 | −328 | −244 | −325 | −336 | 5.85×10¹⁷ |
| 900 | 10²¹ | −0.059 | −235 | −223 | −134 | −221 | −236 | 1.85×10¹⁸ |

With four different tenths of the k-points left out of the fit, the mean S at 300 K and 10¹⁹ electrons per cm³ is −536.3, −535.2, −538.0 and −536.9.

### Limits

The error bar on a Seebeck coefficient from the bands alone is its largest change when a tenth of the k-points is left out of the fit. An error bar on a value with calculated scattering is its change on a coarser mesh. That covers the sampling alone, and not the functional or the model. The holes' coupling to polar phonons is α = 3.6, and AMSET's rates are only of the first order in it, so their mobility from the Boltzmann equation is rough. At 600 and 900 K the holes' free path is no more than an atomic spacing, so the Boltzmann equation fails there, with all that rests on it. Two of the holes' bands meet within 0.1 eV of the edge. The series rounds such a crossing, which can move the mass by more than its error bar. Spin–orbit coupling is left out of S39 and S10, though heavy elements make up much of a band edge in the run that relaxed the cell, so that side's mass is uncertain. No power factor of S39 is given for electrons. The electrons' conductivity mass is over 3 electron masses, so they would go only about an atomic spacing between collisions, and band transport doesn't describe them. The electrons are so heavy that they may hop, and the Seebeck coefficient of a band then doesn't apply. The error bar on zT also has that of the lattice's conductivity, 36% at 300 K and taken as the same share when hot, added in quadrature. A power factor is only as good as the mobility, whose limits it shares, and so is zT. The bands are taken as rigid, and as they are at 0 K. Whether the crystal can be doped so far, or survives these temperatures, isn't decided here.
